# Thermal expansion and heat capacity: RbCu2BO3, polymorph S3

The nominal charges in RbCu2BO3 are Rb +1, Cu +1, B +3 and O -2.

The phonons here are calculated in the learned interatomic potential that was used for the structure search.

A harmonic crystal doesn't expand. A real one does because its frequencies change with strain, so that straining it can lower the phonons' free energy at the cost of some elastic energy. Two routes are taken. The first expands to first order about the static structure, which gives every direction. The second finds the least of the free energy over several volumes, which also gives the bulk modulus against temperature, but it keeps the static shape of the cell at each volume. Neither includes the change of frequency that the phonons' own amplitudes bring.

## Polymorph S3

The structure (C222_1, 28 atoms) was taken from DFT and relaxed again in the learned potential, since phonons need a structure at rest in the forces that are used. Its volume went from 16.027 to 17.530 Å³ per atom, a change of 9.4%, and the furthest that an atom moved within the cell was 0.707 Å. The conventional cell is then a = 8.510, b = 11.419 and c = 10.103 Å, with α = 90.0°, β = 90.0° and γ = 90.0°.

The force constants come from moving each of the 28 atoms of the primitive cell by ±0.02 Å along three axes, in a supercell of 2548 atoms whose shortest repeat is 36.4 Å. On a mesh of 10×10×6 wave vectors, which avoids Γ, the frequencies reach 41.93 THz and average 12.25 THz. As interpolated, the lowest is imaginary, at 0.28i THz, and the 0.01% of the modes that are imaginary or under 0.1 THz are left out of every sum.

The softest interpolated modes were calculated again in supercells that hold their wave vectors, which are given in the conventional cell's reciprocal axes.

| q | Atoms in the supercell | Lowest mode as interpolated (THz) | Calculated directly (THz) |
| --- | --- | --- | --- |
| (−1/13, 0, 3/13) | 728 | 0.34i | 0.34 |
| (0, 0, 1/5) | 140 | 0.32i | 0.25 |

The mesh's modes are spread as follows, per atom of the crystal. Each mode is divided among the elements by their shares of its kinetic energy.

| Frequency (THz) | All | B | O | Cu | Rb |
| --- | --- | --- | --- | --- | --- |
| 0.00 to 1.40 | 0.2123 | 0.0047 | 0.0333 | 0.0872 | 0.0870 |
| 1.40 to 2.80 | 0.4407 | 0.0074 | 0.0800 | 0.1558 | 0.1975 |
| 2.80 to 4.19 | 0.4640 | 0.0068 | 0.0690 | 0.2683 | 0.1200 |
| 4.19 to 5.59 | 0.2970 | 0.0123 | 0.1262 | 0.1399 | 0.0186 |
| 5.59 to 6.99 | 0.1515 | 0.0071 | 0.0972 | 0.0440 | 0.0032 |
| 6.99 to 8.39 | 0.1483 | 0.0032 | 0.0927 | 0.0508 | 0.0015 |
| 8.39 to 9.78 | 0.0127 | 0.0024 | 0.0096 | 0.0007 | 0.0001 |
| 9.78 to 11.18 | 0.0887 | 0.0151 | 0.0659 | 0.0074 | 0.0003 |
| 11.18 to 12.58 | 0.1130 | 0.0113 | 0.0759 | 0.0256 | 0.0002 |
| 12.58 to 13.98 | 0.0545 | 0.0060 | 0.0303 | 0.0181 | 0.0000 |
| 13.98 to 15.37 | 0.0344 | 0.0034 | 0.0243 | 0.0067 | 0.0000 |
| 15.37 to 16.77 | 0.0539 | 0.0051 | 0.0410 | 0.0078 | 0.0000 |
| 16.77 to 18.17 | 0.0714 | 0.0069 | 0.0436 | 0.0209 | 0.0000 |
| 19.57 to 20.97 | 0.0962 | 0.0395 | 0.0558 | 0.0009 | 0.0000 |
| 20.97 to 22.36 | 0.2014 | 0.0898 | 0.1029 | 0.0087 | 0.0000 |
| 22.36 to 23.76 | 0.1310 | 0.0051 | 0.1146 | 0.0113 | 0.0000 |
| 27.95 to 29.35 | 0.0017 | 0.0000 | 0.0016 | 0.0000 | 0.0000 |
| 29.35 to 30.75 | 0.1412 | 0.0024 | 0.1362 | 0.0026 | 0.0000 |
| 34.94 to 36.34 | 0.0167 | 0.0114 | 0.0052 | 0.0000 | 0.0000 |
| 36.34 to 37.74 | 0.1230 | 0.0843 | 0.0386 | 0.0000 | 0.0000 |
| 37.74 to 39.13 | 0.0032 | 0.0022 | 0.0010 | 0.0000 | 0.0000 |
| 39.13 to 40.53 | 0.0667 | 0.0480 | 0.0187 | 0.0000 | 0.0000 |
| 40.53 to 41.93 | 0.0762 | 0.0541 | 0.0221 | 0.0000 | 0.0000 |

### Heat capacity and entropy

With x = hν/kT, a mode adds k·x²eˣ/(eˣ − 1)² to the heat capacity, k[x/(eˣ − 1) − ln(1 − e⁻ˣ)] to the entropy, and hν/2 + kT ln(1 − e⁻ˣ) to the free energy. These are averaged over the mesh, and given per atom. The mean square frequency is 291.12 THz², which corresponds to a Debye temperature of (h/k)·√(5⟨ν²⟩/3) = 1057 K.

| T (K) | Free energy (meV) | Energy (meV) | Entropy (k) | Cv (k) | Cv (J/(g K)) |
| --- | --- | --- | --- | --- | --- |
| 0 | 76.01 | 76.01 | 0.0000 | 0.0000 | 0.0000 |
| 30 | 75.82 | 76.42 | 0.2324 | 0.4339 | 0.0931 |
| 40 | 75.56 | 76.88 | 0.3836 | 0.6232 | 0.1337 |
| 50 | 75.16 | 77.49 | 0.5411 | 0.7909 | 0.1696 |
| 75 | 73.57 | 79.57 | 0.9272 | 1.1143 | 0.2390 |
| 100 | 71.19 | 82.22 | 1.2801 | 1.3372 | 0.2868 |
| 125 | 68.09 | 85.29 | 1.5970 | 1.5027 | 0.3223 |
| 150 | 64.33 | 88.67 | 1.8831 | 1.6362 | 0.3509 |
| 200 | 55.11 | 96.21 | 2.3846 | 1.8516 | 0.3971 |
| 250 | 43.88 | 104.57 | 2.8171 | 2.0252 | 0.4344 |
| 300 | 30.90 | 113.62 | 3.1994 | 2.1692 | 0.4652 |
| 350 | 16.37 | 123.23 | 3.5431 | 2.2891 | 0.4909 |
| 400 | 0.42 | 133.31 | 3.8555 | 2.3889 | 0.5124 |
| 450 | −16.82 | 143.79 | 4.1418 | 2.4721 | 0.5302 |
| 500 | −35.24 | 154.60 | 4.4060 | 2.5414 | 0.5451 |
| 600 | −75.30 | 176.98 | 4.8793 | 2.6479 | 0.5679 |
| 700 | −119.17 | 200.14 | 5.2935 | 2.7235 | 0.5841 |
| 800 | −166.40 | 223.86 | 5.6609 | 2.7783 | 0.5959 |
| 900 | −216.62 | 247.99 | 5.9906 | 2.8190 | 0.6046 |
| 1000 | −269.55 | 272.42 | 6.2893 | 2.8497 | 0.6112 |

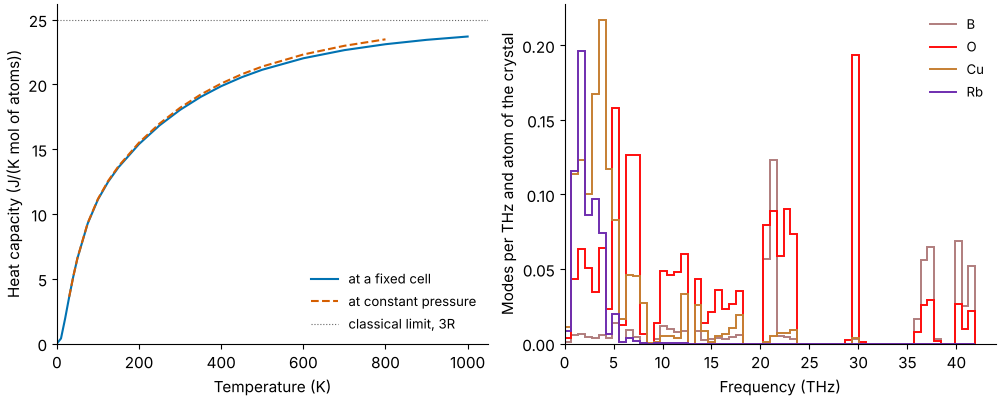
The lattice's heat capacity in S3 (left), and the density of the phonons from which it comes, divided among the elements by their shares of each mode's kinetic energy (right). The curve at constant pressure ends before the strain from warming passes 1.7% in the mean or 3% in one direction.

### Stiffness

The cell was strained by ±0.6% in each of the six Voigt directions, with shears as engineering strains, and its atoms were relaxed each time. x, y and z are the Cartesian axes in which the conventional cell's unit vectors are a = (1.000, 0.000, 0.000), b = (0.000, 1.000, 0.000), c = (0.000, 0.000, 1.000). Stresses are in GPa, and positive in tension.

| Strain | xx | yy | zz | yz | xz | xy | Energy (meV/atom) | Largest shift (Å) |
| --- | --- | --- | --- | --- | --- | --- | --- | --- |
| +xx | 0.151 | 0.127 | 0.145 | 0.000 | 0.000 | 0.000 | 0.052 | 0.005 |
| −xx | −0.154 | −0.132 | −0.153 | 0.000 | 0.000 | 0.000 | 0.053 | 0.005 |
| +yy | 0.125 | 1.048 | 0.350 | 0.000 | 0.000 | 0.000 | 0.347 | 0.022 |
| −yy | −0.135 | −1.049 | −0.362 | 0.000 | 0.000 | 0.000 | 0.343 | 0.024 |
| +zz | 0.144 | 0.350 | 0.581 | 0.000 | 0.000 | 0.000 | 0.191 | 0.018 |
| −zz | −0.154 | −0.363 | −0.597 | 0.000 | 0.000 | 0.000 | 0.195 | 0.018 |
| +yz | −0.001 | 0.002 | −0.002 | 0.130 | 0.000 | 0.000 | 0.046 | 0.009 |
| −yz | −0.001 | 0.002 | −0.002 | −0.130 | 0.000 | 0.000 | 0.046 | 0.009 |
| +xz | 0.000 | 0.002 | 0.001 | 0.000 | 0.037 | 0.000 | 0.015 | 0.009 |
| −xz | 0.000 | 0.002 | 0.001 | 0.000 | −0.037 | 0.000 | 0.015 | 0.009 |
| +xy | 0.000 | 0.001 | 0.001 | 0.000 | 0.000 | 0.035 | 0.014 | 0.007 |
| −xy | 0.000 | 0.001 | 0.001 | 0.000 | 0.000 | −0.035 | 0.014 | 0.007 |

Each column of the stiffness is the difference between two such stresses over 0.012. So C₁₁ = (0.151 − (−0.154))/0.012 = 25.4 GPa. Making the matrix symmetric and giving it the relaxed structure's symmetry changes no entry by more than 0.1 GPa.

| C (GPa) | xx | yy | zz | yz | xz | xy |
| --- | --- | --- | --- | --- | --- | --- |
| xx | 25.4 | 21.6 | 24.8 | 0.0 | 0.0 | 0.0 |
| yy | 21.6 | 174.7 | 59.4 | 0.0 | 0.0 | 0.0 |
| zz | 24.8 | 59.4 | 98.2 | 0.0 | 0.0 | 0.0 |
| yz | 0.0 | 0.0 | 0.0 | 21.7 | 0.0 | 0.0 |
| xz | 0.0 | 0.0 | 0.0 | 0.0 | 6.1 | 0.0 |
| xy | 0.0 | 0.0 | 0.0 | 0.0 | 0.0 | 5.8 |

Its least eigenvalue is 5.8 GPa, so it resists every strain. Its inverse is the compliance S, and one over the sum of S's upper left nine entries is the static bulk modulus under even pressure, 25.3 GPa.

### Grüneisen parameters

The force constants were calculated again in each of the twelve strained cells. A mode with eigenvector e and angular frequency ω then has γᵢ = −⟨e|∂D/∂εᵢ|e⟩/(2ω²) = −∂ln ω/∂εᵢ, where D is the dynamical matrix, and its volume parameter is the mean of γ along x, y and z. The optical modes at Γ are these. Each tensor is given the relaxed structure's symmetry, since a supercell can have less. Modes within 0.005 THz share their mean. No separate long-range electric term is added to the phonons, so the splitting of longitudinal from transverse optical modes is missing at Γ and rough near it.

| Mode | THz | Mostly | γ xx | γ yy | γ zz | γ volume |
| --- | --- | --- | --- | --- | --- | --- |
| 4 | 0.32 | Rb 44% | −56.91 | −106.92 | −66.59 | −76.81 |
| 5 | 0.95 | Rb 43% | −3.24 | −8.87 | −11.98 | −8.03 |
| 6 | 1.03 | Rb 59% | −5.42 | −5.24 | −10.33 | −7.00 |
| 7 | 1.23 | Rb 46% | −2.88 | −15.38 | −8.11 | −8.79 |
| 8 | 1.42 | Rb 87% | 0.25 | −1.70 | −1.14 | −0.86 |
| 9 | 1.46 | Cu 60% | −1.01 | −3.17 | −3.34 | −2.51 |
| 10 | 1.49 | Rb 82% | 0.32 | −5.19 | −3.73 | −2.87 |
| 11 | 1.64 | Cu 62% | −1.83 | −19.23 | −10.43 | −10.50 |
| 12 | 1.83 | Rb 55% | 0.87 | −3.00 | −1.94 | −1.36 |
| 13 | 1.84 | Cu 57% | 0.01 | −5.49 | −3.24 | −2.91 |
| 14 | 1.84 | Cu 61% | 0.01 | −5.49 | −3.24 | −2.91 |
| 15 | 1.89 | Rb 81% | 0.82 | −0.77 | −1.59 | −0.51 |
| 16 | 2.01 | Cu 42% | 0.21 | −8.50 | −4.65 | −4.31 |
| 17 | 2.20 | Rb 43% | 0.31 | −1.22 | 0.01 | −0.30 |
| 18 | 2.55 | Cu 43% | −0.44 | 1.24 | 1.95 | 0.91 |
| 19 | 2.97 | Rb 68% | 3.03 | 2.30 | 3.00 | 2.77 |
| 20 | 3.16 | Rb 55% | 2.36 | 0.14 | 2.39 | 1.63 |
| 21 | 3.23 | Cu 62% | 1.86 | 1.22 | 2.21 | 1.76 |
| 22 | 3.34 | Cu 50% | 2.11 | 1.48 | 2.65 | 2.08 |
| 23 | 3.53 | Rb 51% | 1.58 | 1.96 | 2.42 | 1.99 |
| 24 | 3.56 | Cu 54% | 1.46 | 1.32 | 2.12 | 1.63 |
| 25 | 3.57 | O 65% | 0.70 | −3.33 | −1.09 | −1.24 |
| 26 | 3.69 | Cu 98% | 0.30 | −0.17 | 0.85 | 0.33 |
| 27 | 3.70 | Rb 51% | 2.23 | 2.01 | 2.71 | 2.32 |
| 28 | 3.73 | Cu 98% | 0.22 | 0.44 | 0.72 | 0.46 |
| 29 | 3.87 | O 80% | 0.39 | −8.86 | −3.11 | −3.86 |
| 30 | 3.90 | Cu 68% | 1.26 | 0.99 | 1.18 | 1.15 |
| 31 | 3.97 | Cu 74% | 0.79 | 0.94 | 1.44 | 1.06 |
| 32 | 4.17 | Cu 81% | 0.43 | 0.75 | 1.36 | 0.84 |
| 33 | 4.54 | Cu 68% | 0.84 | 0.87 | 1.37 | 1.03 |
| 34 | 4.72 | Cu 79% | 0.46 | 0.81 | 0.28 | 0.52 |
| 35 | 4.90 | O 93% | 2.16 | 0.74 | 3.45 | 2.12 |
| 36 | 5.05 | Cu 81% | 1.10 | −0.02 | 1.62 | 0.90 |
| 37 | 5.05 | O 81% | 1.10 | −0.02 | 1.62 | 0.90 |
| 38 | 5.17 | O 59% | 0.93 | −0.12 | 0.58 | 0.46 |
| 39 | 5.47 | O 72% | 0.97 | −1.96 | 0.30 | −0.23 |
| 40 | 5.66 | Cu 74% | 0.45 | 0.12 | 0.26 | 0.28 |
| 41 | 6.56 | O 63% | 0.64 | 0.24 | 0.65 | 0.51 |
| 42 | 6.57 | O 83% | 0.64 | 0.24 | 0.65 | 0.51 |
| 43 | 6.87 | O 76% | 0.78 | −0.09 | 1.41 | 0.70 |
| 44 | 7.05 | O 82% | 0.72 | 0.23 | 0.92 | 0.63 |
| 45 | 7.07 | O 84% | 0.62 | −0.87 | 0.22 | −0.01 |
| 46 | 7.30 | O 83% | 0.37 | −1.24 | −0.27 | −0.38 |
| 47 | 7.71 | Cu 77% | 0.31 | 1.95 | 0.59 | 0.95 |
| 48 | 8.40 | Cu 87% | 0.16 | 2.36 | 0.58 | 1.04 |
| 49 | 9.36 | O 78% | 0.53 | 1.30 | 0.77 | 0.87 |
| 50 | 9.97 | O 78% | 0.48 | 0.78 | 1.71 | 0.99 |
| 51 | 11.30 | O 73% | 0.36 | 0.88 | 1.02 | 0.75 |
| 52 | 11.47 | O 88% | 0.32 | 0.45 | 2.01 | 0.93 |
| 53 | 12.04 | O 60% | 0.40 | 1.25 | 0.78 | 0.81 |
| 54 | 12.20 | O 54% | 0.35 | 1.08 | 0.84 | 0.75 |
| 55 | 13.83 | O 51% | 0.31 | 0.56 | 1.37 | 0.75 |
| 56 | 14.09 | O 57% | 0.33 | 0.59 | 1.72 | 0.88 |
| 57 | 14.90 | O 88% | 0.09 | 3.54 | 0.73 | 1.45 |
| 58 | 15.49 | O 83% | 0.06 | 3.14 | 0.97 | 1.39 |
| 59 | 17.90 | O 57% | 0.17 | 3.53 | 0.79 | 1.49 |
| 60 | 18.04 | O 57% | 0.18 | 3.44 | 0.80 | 1.47 |
| 61 | 20.45 | O 92% | 0.19 | 0.22 | 0.96 | 0.45 |
| 62 | 20.69 | O 90% | 0.19 | 0.26 | 0.85 | 0.44 |
| 63 | 20.84 | B 82% | −0.16 | −0.22 | −0.02 | −0.13 |
| 64 | 20.84 | B 82% | −0.16 | −0.22 | −0.02 | −0.13 |
| 65 | 21.32 | B 82% | −0.06 | −0.22 | −0.05 | −0.11 |
| 66 | 21.41 | B 81% | −0.05 | −0.22 | −0.01 | −0.10 |
| 67 | 21.80 | O 78% | 0.22 | 0.27 | 1.06 | 0.52 |
| 68 | 21.95 | O 78% | 0.22 | 0.25 | 0.93 | 0.47 |
| 69 | 22.04 | O 95% | 0.03 | 2.21 | 0.31 | 0.85 |
| 70 | 22.78 | O 90% | 0.05 | 2.22 | 0.47 | 0.91 |
| 71 | 23.11 | O 88% | 0.07 | 2.31 | 0.34 | 0.91 |
| 72 | 23.49 | O 85% | 0.09 | 2.27 | 0.46 | 0.94 |
| 73 | 29.37 | O 98% | 0.25 | 0.79 | 0.56 | 0.54 |
| 74 | 29.62 | O 97% | 0.23 | 0.87 | 0.56 | 0.56 |
| 75 | 29.68 | O 96% | 0.26 | 0.80 | 0.56 | 0.54 |
| 76 | 29.94 | O 95% | 0.23 | 0.90 | 0.58 | 0.57 |
| 77 | 36.02 | B 69% | 0.23 | 1.19 | 0.70 | 0.71 |
| 78 | 36.69 | B 68% | 0.19 | 1.19 | 0.71 | 0.69 |
| 79 | 36.79 | B 69% | 0.22 | 1.16 | 0.69 | 0.69 |
| 80 | 37.64 | B 69% | 0.20 | 1.07 | 0.62 | 0.63 |
| 81 | 40.01 | B 72% | 0.18 | 0.68 | 0.60 | 0.49 |
| 82 | 40.35 | B 72% | 0.17 | 0.61 | 0.64 | 0.47 |
| 83 | 40.64 | B 72% | 0.19 | 0.57 | 0.54 | 0.43 |
| 84 | 41.95 | B 71% | 0.16 | 0.64 | 0.54 | 0.45 |

Over the whole mesh, with the branches numbered by frequency at each wave vector:

| Branch | Range (THz) | Mean γ | Its standard deviation | Heat capacity at 300 K (k) | Mostly |
| --- | --- | --- | --- | --- | --- |
| 1 | 0.28i to 1.04 | −5.58 | 2.88 | 0.992 | Cu 48% |
| 2 | 0.24 to 1.08 | −8.24 | 6.17 | 0.998 | Cu 46% |
| 3 | 0.37 to 1.31 | −6.14 | 6.09 | 0.998 | Cu 42% |
| 4 | 0.47 to 1.36 | −4.89 | 2.60 | 0.997 | Rb 42% |
| 5 | 0.76 to 1.42 | −3.87 | 1.92 | 0.997 | Rb 45% |
| 6 | 1.03 to 1.54 | −2.74 | 1.45 | 0.996 | Rb 54% |
| 7 | 1.18 to 1.58 | −2.77 | 1.59 | 0.996 | Rb 58% |
| 8 | 1.30 to 1.67 | −2.12 | 1.37 | 0.995 | Rb 59% |
| 9 | 1.44 to 1.82 | −2.09 | 1.35 | 0.994 | Rb 53% |
| 10 | 1.49 to 1.85 | −2.04 | 1.03 | 0.994 | Rb 50% |
| 11 | 1.65 to 1.94 | −1.93 | 1.64 | 0.993 | Rb 52% |
| 12 | 1.73 to 2.00 | −1.67 | 1.14 | 0.993 | Rb 50% |
| 13 | 1.82 to 2.15 | −1.95 | 1.68 | 0.992 | Rb 38% |
| 14 | 1.83 to 2.31 | −1.93 | 1.87 | 0.991 | Cu 40% |
| 15 | 1.93 to 2.42 | −1.95 | 2.17 | 0.990 | Cu 40% |
| 16 | 2.02 to 2.56 | −0.74 | 1.48 | 0.988 | Cu 39% |
| 17 | 2.11 to 2.85 | 0.53 | 0.94 | 0.987 | Rb 44% |
| 18 | 2.14 to 2.98 | 0.54 | 0.90 | 0.985 | Cu 44% |
| 19 | 2.56 to 3.11 | 0.85 | 0.67 | 0.983 | Cu 54% |
| 20 | 2.59 to 3.22 | 1.10 | 0.54 | 0.982 | Cu 49% |
| 21 | 2.88 to 3.35 | 1.09 | 0.47 | 0.979 | Cu 57% |
| 22 | 3.06 to 3.38 | 1.24 | 0.48 | 0.978 | Cu 55% |
| 23 | 3.12 to 3.48 | 1.27 | 0.37 | 0.977 | Cu 57% |
| 24 | 3.17 to 3.52 | 1.27 | 0.30 | 0.976 | Cu 59% |
| 25 | 3.25 to 3.74 | 1.21 | 0.35 | 0.974 | Cu 60% |
| 26 | 3.52 to 3.87 | 0.79 | 0.62 | 0.972 | Cu 63% |
| 27 | 3.63 to 3.95 | 0.71 | 0.46 | 0.970 | Cu 71% |
| 28 | 3.74 to 3.98 | 0.90 | 0.44 | 0.969 | Cu 66% |
| 29 | 3.85 to 4.08 | 0.71 | 0.50 | 0.967 | Cu 58% |
| 30 | 3.91 to 4.10 | 0.23 | 0.52 | 0.966 | Cu 48% |
| 31 | 3.94 to 4.28 | 0.03 | 0.60 | 0.965 | Cu 57% |
| 32 | 4.07 to 4.39 | 0.26 | 0.55 | 0.963 | Cu 68% |
| 33 | 4.24 to 4.90 | 0.43 | 0.22 | 0.958 | Cu 77% |
| 34 | 4.39 to 4.96 | 0.53 | 0.58 | 0.955 | Cu 72% |
| 35 | 4.72 to 5.01 | 1.32 | 0.92 | 0.951 | O 47% |
| 36 | 4.90 to 5.04 | 1.52 | 0.81 | 0.949 | O 55% |
| 37 | 4.92 to 5.49 | 1.29 | 0.87 | 0.946 | O 55% |
| 38 | 4.94 to 5.50 | 0.69 | 0.71 | 0.944 | O 51% |
| 39 | 5.27 to 5.74 | 0.11 | 0.28 | 0.939 | O 55% |
| 40 | 5.44 to 5.77 | −0.24 | 0.49 | 0.937 | O 64% |
| 41 | 6.06 to 6.55 | 0.68 | 0.16 | 0.917 | O 60% |
| 42 | 6.08 to 6.87 | 0.36 | 0.22 | 0.912 | O 69% |
| 43 | 6.44 to 7.00 | 0.35 | 0.37 | 0.907 | O 63% |
| 44 | 6.56 to 7.08 | 0.18 | 0.32 | 0.905 | O 73% |
| 45 | 6.95 to 7.32 | 0.32 | 0.41 | 0.899 | O 77% |
| 46 | 6.97 to 7.47 | 0.32 | 0.39 | 0.896 | O 76% |
| 47 | 7.07 to 8.00 | 0.75 | 0.27 | 0.890 | Cu 49% |
| 48 | 7.19 to 8.39 | 0.84 | 0.24 | 0.884 | Cu 50% |
| 49 | 9.41 to 10.51 | 0.83 | 0.05 | 0.813 | O 75% |
| 50 | 9.77 to 10.59 | 0.89 | 0.06 | 0.804 | O 74% |
| 51 | 10.99 to 11.28 | 0.72 | 0.09 | 0.772 | O 77% |
| 52 | 11.04 to 11.44 | 0.79 | 0.10 | 0.769 | O 80% |
| 53 | 12.05 to 12.32 | 0.94 | 0.14 | 0.735 | O 60% |
| 54 | 12.19 to 12.35 | 0.92 | 0.15 | 0.733 | O 58% |
| 55 | 13.67 to 14.05 | 0.73 | 0.06 | 0.676 | O 54% |
| 56 | 13.70 to 14.19 | 0.77 | 0.07 | 0.672 | O 57% |
| 57 | 14.90 to 16.60 | 1.41 | 0.02 | 0.608 | O 78% |
| 58 | 15.24 to 16.67 | 1.39 | 0.01 | 0.598 | O 78% |
| 59 | 16.79 to 17.96 | 1.45 | 0.04 | 0.542 | O 61% |
| 60 | 16.80 to 18.04 | 1.43 | 0.03 | 0.538 | O 61% |
| 61 | 20.47 to 21.02 | 0.35 | 0.23 | 0.430 | O 76% |
| 62 | 20.60 to 21.10 | 0.24 | 0.26 | 0.427 | O 64% |
| 63 | 20.83 to 21.12 | 0.00 | 0.23 | 0.422 | B 66% |
| 64 | 20.84 to 21.15 | 0.06 | 0.25 | 0.420 | B 59% |
| 65 | 21.13 to 21.34 | −0.07 | 0.13 | 0.413 | B 77% |
| 66 | 21.14 to 21.40 | −0.07 | 0.08 | 0.412 | B 78% |
| 67 | 21.30 to 21.89 | 0.49 | 0.15 | 0.402 | O 77% |
| 68 | 21.41 to 21.98 | 0.50 | 0.01 | 0.398 | O 81% |
| 69 | 22.08 to 22.83 | 0.85 | 0.02 | 0.376 | O 90% |
| 70 | 22.57 to 22.91 | 0.88 | 0.02 | 0.366 | O 88% |
| 71 | 22.95 to 23.37 | 0.94 | 0.02 | 0.356 | O 87% |
| 72 | 23.10 to 23.55 | 0.95 | 0.01 | 0.350 | O 86% |
| 73 | 29.32 to 29.62 | 0.54 | 0.00 | 0.203 | O 97% |
| 74 | 29.50 to 29.67 | 0.54 | 0.01 | 0.200 | O 97% |
| 75 | 29.65 to 29.84 | 0.55 | 0.01 | 0.198 | O 96% |
| 76 | 29.72 to 30.08 | 0.55 | 0.01 | 0.195 | O 96% |
| 77 | 35.98 to 36.70 | 0.70 | 0.01 | 0.101 | B 68% |
| 78 | 36.41 to 37.13 | 0.68 | 0.01 | 0.097 | B 69% |
| 79 | 36.85 to 37.60 | 0.66 | 0.01 | 0.092 | B 69% |
| 80 | 37.26 to 37.85 | 0.64 | 0.01 | 0.089 | B 69% |
| 81 | 40.08 to 40.47 | 0.48 | 0.00 | 0.066 | B 72% |
| 82 | 40.32 to 40.63 | 0.47 | 0.01 | 0.065 | B 72% |
| 83 | 40.65 to 41.83 | 0.44 | 0.01 | 0.060 | B 71% |
| 84 | 41.29 to 41.93 | 0.44 | 0.01 | 0.057 | B 71% |

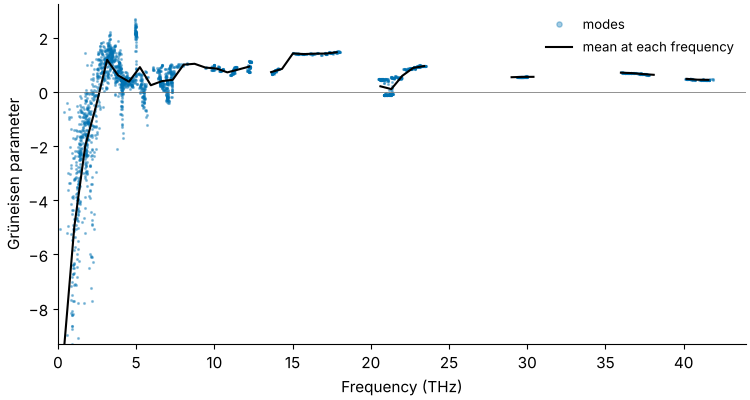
The volume Grüneisen parameters of 2,500 modes of S3 picked at random from the mesh, of which 20 lie outside the plot. A positive one softens as the crystal swells. Modes with a negative one hold 33.3% of the heat capacity at 300 K.

### Expansion to first order

Warming at a fixed cell builds up a thermal pressure, positive in compression, whose slope with temperature is Σ c·γᵢ/V over the modes, where c is a mode's heat capacity. Letting the cell yield turns that into α = S·Σ c·γ/V. At 300 K, Cv = 2.1692 k per atom and V = 17.530 Å³ per atom, so Cv/V = 1.7084 MPa/K.

| Direction | γ, weighted by heat capacity | Thermal pressure's slope (MPa/K) | α (10⁻⁶/K) |
| --- | --- | --- | --- |
| xx | 0.353 | 0.602 | 40.63 |
| yy | −1.067 | −1.822 | −13.63 |
| zz | −0.193 | −0.329 | −5.39 |
| yz | 0.000 | 0.000 | 0.00 |
| xz | 0.000 | 0.000 | 0.00 |
| xy | 0.000 | 0.000 | 0.00 |

The first three add up to a volume coefficient of 21.6×10⁻⁶/K, and the shears are engineering strains. The tensor's principal values are −13.6, −5.4, 40.6×10⁻⁶/K. Zero-point motion alone swells the static cell by 0.74% in volume. The heat capacity at constant pressure adds T·V·α·C·α, which is 0.0195 k per atom at 300 K.

| T (K) | γ = αBV/Cv | α along a (10⁻⁶/K) | along b | along c | α volume | Volume over the static one (%) | Cp (J/(K mol of atoms)) |
| --- | --- | --- | --- | --- | --- | --- | --- |
| 30 | −0.642 | 6.20 | −7.91 | −6.97 | −8.68 | 0.723 | 3.614 |
| 40 | −0.290 | 12.21 | −9.79 | −8.05 | −5.63 | 0.716 | 5.192 |
| 50 | −0.085 | 17.49 | −11.12 | −8.45 | −2.08 | 0.712 | 6.593 |
| 75 | 0.154 | 26.89 | −13.11 | −8.44 | 5.34 | 0.717 | 9.298 |
| 100 | 0.246 | 32.35 | −14.06 | −8.06 | 10.23 | 0.737 | 11.169 |
| 125 | 0.288 | 35.55 | −14.48 | −7.61 | 13.46 | 0.767 | 12.563 |
| 150 | 0.308 | 37.48 | −14.61 | −7.18 | 15.70 | 0.803 | 13.689 |
| 200 | 0.322 | 39.43 | −14.43 | −6.43 | 18.57 | 0.890 | 15.508 |
| 250 | 0.323 | 40.25 | −14.04 | −5.85 | 20.36 | 0.987 | 16.977 |
| 300 | 0.320 | 40.63 | −13.63 | −5.39 | 21.61 | 1.092 | 18.197 |
| 350 | 0.316 | 40.82 | −13.26 | −5.02 | 22.54 | 1.203 | 19.216 |
| 400 | 0.313 | 40.93 | −12.93 | −4.72 | 23.27 | 1.317 | 20.068 |
| 450 | 0.310 | 40.99 | −12.66 | −4.47 | 23.86 | 1.435 | 20.781 |
| 500 | 0.307 | 41.04 | −12.43 | −4.27 | 24.34 | 1.556 | 21.378 |
| 600 | 0.304 | 41.09 | −12.08 | −3.96 | 25.05 | 1.803 | 22.307 |
| 700 | 0.301 | 41.12 | −11.83 | −3.74 | 25.55 | 2.056 | 22.979 |
| 800 | 0.299 | 41.14 | −11.65 | −3.58 | 25.91 | 2.313 | 23.479 |

Under 30 K the mesh is too coarse for the few modes that count. By 900 K the strain from warming has passed 1.7% in the mean or 3% in one direction, and a theory of first order gives no value.

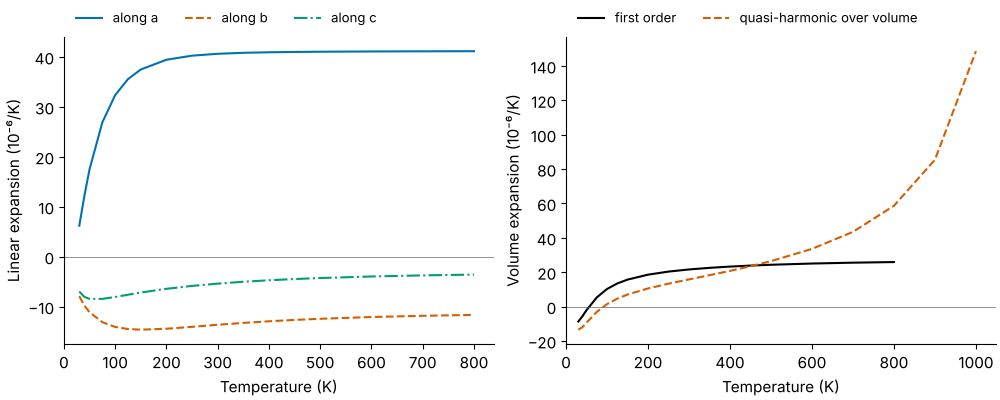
The coefficients of thermal expansion of S3, along the conventional cell's axes to first order (left) and of its volume (right). The first-order curves end before the strain from warming passes 1.7% in the mean or 3% in one direction. The quasi-harmonic curve ends where its least free energy leaves the volumes in the fit, or at 1,000 K.

### The quasi-harmonic approximation over volume

At each of these volumes the cell's shape and the atoms were relaxed in the static potential, and the phonons were calculated again. Energies are in meV per atom, the static one being measured from the static minimum.

| Change (%) | Volume (Å³/atom) | Static energy | Static pressure (GPa) | Lowest mode (THz) | Mean (THz) | Phonons' free energy at 0 K | 300 K | 600 K | 900 K | In the fit |
| --- | --- | --- | --- | --- | --- | --- | --- | --- | --- | --- |
| −3.5 | 16.916 | 1.30 | 0.523 | 0.32i | 12.312 | 76.38 | 31.76 | −73.73 | −214.32 | no |
| −2.0 | 17.179 | 0.57 | 0.524 | 0.31i | 12.318 | 76.42 | 31.49 | −74.30 | −215.17 | no |
| −1.0 | 17.355 | 0.14 | 0.258 | 0.26i | 12.286 | 76.22 | 31.19 | −74.84 | −215.96 | no |
| 0.0 | 17.530 | 0.00 | 0.000 | 0.28i | 12.253 | 76.01 | 30.90 | −75.30 | −216.63 | yes |
| 1.0 | 17.705 | 0.14 | −0.247 | 0.34i | 12.220 | 75.81 | 30.59 | −75.81 | −217.36 | yes |
| 2.0 | 17.881 | 0.54 | −0.484 | 0.27i | 12.187 | 75.60 | 30.26 | −76.38 | −218.17 | yes |
| 3.5 | 18.143 | 1.61 | −0.821 | 0.31i | 12.140 | 75.31 | 29.79 | −77.16 | −219.30 | yes |
| 5.0 | 18.406 | 3.22 | −1.138 | 0.27i | 12.098 | 75.05 | 29.43 | −77.75 | −220.13 | yes |
| 7.0 | 18.757 | 6.14 | −1.522 | 0.25i | 12.030 | 74.63 | 28.41 | −79.61 | −222.86 | yes |
| 9.5 | 19.195 | 10.89 | −1.941 | 0.29i | 11.943 | 74.09 | 26.90 | −82.40 | −226.96 | yes |

Modes that are imaginary or under 0.1 THz are left out of the sums, and take their entropy with them. So the fit uses the longest run of volumes round the static one in which a real lowest mode keeps a third of its frequency, the share that is left out changes by under 0.05%, the cell relaxed, and the results lie on smooth curves.

The static energy is fitted by a third-order Birch–Murnaghan curve, which gives the calculated pressures within 0.01 GPa, and the phonons' free energy by a parabola, which misses it at 300 K by at most 0.126 meV per atom. Their sum F is least at the equilibrium volume. There B = V·∂²F/∂V², α = (∂s/∂V)/B with s the entropy, and Cp = Cv + T·V·B·α².

| T (K) | Volume (Å³/atom) | B (GPa) | α volume (10⁻⁶/K) | The same to first order | Cp (J/(K mol of atoms)) |
| --- | --- | --- | --- | --- | --- |
| 0 | 17.6527 | 24.8 | 0.0 | 0.0 | 0.000 |
| 50 | 17.6448 | 24.5 | −9.4 | −2.1 | 6.609 |
| 75 | 17.6423 | 24.2 | −3.1 | 5.3 | 9.297 |
| 100 | 17.6419 | 23.8 | 1.4 | 10.2 | 11.146 |
| 125 | 17.6432 | 23.5 | 4.6 | 13.5 | 12.519 |
| 150 | 17.6461 | 23.1 | 7.0 | 15.7 | 13.627 |
| 200 | 17.6536 | 22.3 | 10.5 | 18.6 | 15.417 |
| 250 | 17.6644 | 21.5 | 13.3 | 20.4 | 16.864 |
| 300 | 17.6773 | 20.7 | 15.8 | 21.6 | 18.067 |
| 350 | 17.6923 | 19.8 | 18.3 | 22.5 | 19.071 |
| 400 | 17.7093 | 19.0 | 20.8 | 23.3 | 19.912 |
| 450 | 17.7289 | 18.1 | 23.5 | 23.9 | 20.616 |
| 500 | 17.7514 | 17.2 | 26.4 | 24.3 | 21.209 |
| 600 | 17.8043 | 15.4 | 33.6 | 25.1 | 22.142 |
| 700 | 17.8726 | 13.5 | 43.5 | 25.6 | 22.851 |
| 800 | 17.9629 | 11.4 | 58.7 | 25.9 | 23.456 |
| 900 | 18.0899 | 9.2 | 85.5 | none | 24.112 |
| 1000 | 18.2931 | 6.5 | 148.6 | none | 25.283 |

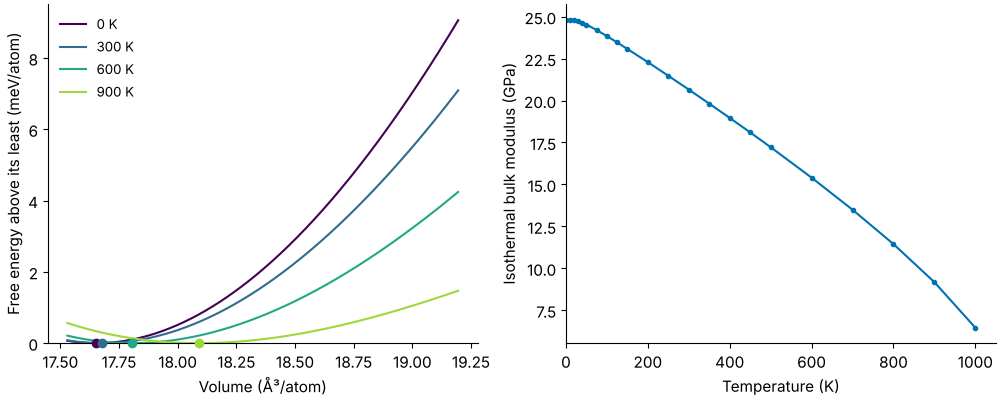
The fitted quasi-harmonic free energy of S3 against volume, each curve measured from its own lowest value, with a dot on each minimum that lies inside the range (left). The bulk modulus is the curvature at the minimum (right).

### Error bars

The first-order calculation was repeated with a supercell of 1092 atoms, a mesh of 8×8×4 and strains of ±1.0%. Its lowest mode is 0.19 THz. At 300 K the two runs give the following.

| Run | α along a (10⁻⁶/K) | along b | along c | α volume | γ = αBV/Cv | Static B (GPa) | Cp (J/(K mol of atoms)) | Entropy (J/(K mol of atoms)) |
| --- | --- | --- | --- | --- | --- | --- | --- | --- |
| Main | 40.63 | −13.63 | −5.39 | 21.61 | 0.32 | 25.29 | 18.20 | 26.60 |
| Repeated | 41.28 | −15.14 | −4.15 | 21.99 | 0.33 | 25.29 | 18.22 | 26.61 |

The fit over volume was repeated without an outer volume.

| Fit | B (GPa) | α volume (10⁻⁶/K) |
| --- | --- | --- |
| All volumes | 20.65 | 15.83 |
| Without the largest | 21.70 | 20.62 |

The potential was tested against r²SCAN+rVV10 in a cell of 28 atoms of S3, at rest and with every atom moved at random by about 0.06 Å along each axis, one way and then the opposite way. The part of the forces that changes sign is harmonic, and the part that keeps its sign is anharmonic.

| Part | DFT's rms force (eV/Å) | The potential's over DFT's, by least squares | Rms miss |
| --- | --- | --- | --- |
| Harmonic | 1.3376 | 1.04 | 5% |
| Anharmonic | 0.3499 | 1.04 | 4% |

Scaling each set of constants to match DFT gives a further row. The expansion goes as the cubic constants over the square of the harmonic ones, γ as their plain ratio, B as the harmonic ones, and the entropy as −1.5R times their logarithm.

| Value | Source | Arithmetic | Change |
| --- | --- | --- | --- |
| Volume expansion, first order (10⁻⁶/K) | supercell, mesh and strain | 21.99 − 21.61 | 0.38 |
| Volume expansion, first order (10⁻⁶/K) | the two theories | 15.83 − 21.61 | −5.78 |
| Volume expansion, first order (10⁻⁶/K) | the potential against DFT | 21.61 × (1.04²/1.04 − 1) | 0.86 |
| Volume expansion, quasi-harmonic over volume (10⁻⁶/K) | the two theories | 21.61 − 15.83 | 5.78 |
| Volume expansion, quasi-harmonic over volume (10⁻⁶/K) | the fit's range | 20.62 − 15.83 | 4.79 |
| Volume expansion, quasi-harmonic over volume (10⁻⁶/K) | the potential against DFT | 15.83 × (1.04²/1.04 − 1) | 0.63 |
| Grüneisen parameter, αBV/Cv | supercell, mesh and strain | 0.33 − 0.32 | 0.01 |
| Grüneisen parameter, αBV/Cv | the two theories | −5.78 × 0.0148, which is BV/Cv in 10⁶ K | −0.09 |
| Grüneisen parameter, αBV/Cv | the potential against DFT | 0.32 × (1.04/1.04 − 1) | 0.00 |
| Cp (J/(K mol of atoms)) | supercell, mesh and strain | 18.22 − 18.20 | 0.02 |
| Cp (J/(K mol of atoms)) | the expansion's bar | 2 × 5.86/59.64 × 0.16, which is Cp − Cv; 59.64 is the sum of the principal expansions without their signs | 0.03 |
| Vibrational entropy (J/(K mol of atoms)) | supercell, mesh and strain | 26.61 − 26.60 | 0.01 |
| Vibrational entropy (J/(K mol of atoms)) | the potential against DFT | 1.5R × ln 1.04 | 0.49 |
| Static bulk modulus (GPa) | supercell, mesh and strain | 25.29 − 25.29 | 0.00 |
| Static bulk modulus (GPa) | the potential against DFT | 25.29 × (1/1.04 − 1) | −0.97 |
| Bulk modulus, quasi-harmonic over volume (GPa) | the fit's range | 21.70 − 20.65 | 1.05 |
| Bulk modulus, quasi-harmonic over volume (GPa) | the potential against DFT | 20.65 × (1/1.04 − 1) | −0.79 |

A value's bar is the root of the sum of the squares of its changes, and at least one in the last place that is printed.

## The polymorph's values

| At 300 K | Value | Error bar | The bar covers |
| --- | --- | --- | --- |
| Volume expansion, first order (10⁻⁶/K) | 21.6 | ±5.9 | supercell, mesh and strain; the two theories; the potential against DFT |
| Volume expansion, quasi-harmonic over volume (10⁻⁶/K) | 15.8 | ±7.5 | the two theories; the fit's range; the potential against DFT |
| Grüneisen parameter, αBV/Cv | 0.32 | ±0.09 | supercell, mesh and strain; the two theories; the potential against DFT |
| Cp (J/(K mol of atoms)) | 18.20 | ±0.04 | supercell, mesh and strain; the expansion's bar |
| Vibrational entropy (J/(K mol of atoms)) | 26.60 | ±0.49 | supercell, mesh and strain; the potential against DFT |
| Static bulk modulus (GPa) | 25.3 | ±1.0 | supercell, mesh and strain; the potential against DFT |
| Bulk modulus, quasi-harmonic over volume (GPa) | 20.7 | ±1.3 | the fit's range; the potential against DFT |
| Cp (J/(g K)) | 0.469 | ±0.001 | supercell, mesh and strain; the expansion's bar |
| Debye temperature of the hot limit, from the mean square frequency (K) | 1057 | not calculated | nothing |

The linear expansion of S3 at 300 K, to first order and in 10⁻⁶/K, is:

| Run | Along a | Along b | Along c | Least principal value | Middle | Greatest |
| --- | --- | --- | --- | --- | --- | --- |
| Main | 40.6 | −13.6 | −5.4 | −13.6 | −5.4 | 40.6 |
| Repeated with other settings | 41.3 | −15.1 | −4.1 | −15.1 | −4.1 | 41.3 |

As a test, six supercells were drawn from the harmonic phonons' own distribution of displacements, with zero-point motion. This is the rms force that the harmonic constants miss in them, as a share of the whole, at the first of 100, 300 and 600 K where it passes 40%. The test's supercell is smaller than the phonons', and has harmonic constants of its own. A large share need not shift an element's mean frequency much.

| T (K) | All atoms of S3 | B | O | Cu | Rb |
| --- | --- | --- | --- | --- | --- |
| 600 | 44% | 32% | 51% | 37% | 51% |

No bar covers anharmonicity beyond the quasi-harmonic level or the functional's error. The test against DFT enters only as overall ratios of the forces in a fixed cell, and strains nothing, so the potential's error can be far over these bars, most of all in the bulk modulus. Even at 100 K the two routes give 10.2 and 1.4 × 10⁻⁶/K for S3, so their difference may be partly numerical. For these phonons DFT's structure of S3 was relaxed afresh in the learned potential, which changed it by 9.4% in volume and up to 0.71 Å in an atom's place. The phonons are those of the result, which can differ from the search's structure too. With the force constants interpolated between the supercell's own wave vectors, S3 has imaginary modes down to 0.34i THz, which are left out of any sum that meets them. At q = (−1/13, 0, 3/13) in the conventional cell's reciprocal axes, interpolation gives 0.34i THz, and a supercell that holds that wave vector gives 0.34 THz. So that mode is an artefact of the interpolation. False softness tends to overstate the atoms' thermal motion, and makes other values that hang on the lowest modes less sure. In S3 44% of the rms force at 600 K isn't harmonic, so its values at that temperature and above are rough. No separate long-range electric term is added to the phonons, so the splitting of longitudinal from transverse optical modes is missing at Γ and rough near it. Values above room temperature assume that the phase survives.


The route over volume fits a parabola to the phonons' free energy and entropy. On the same volumes, other polynomials give:
| T (K) | Fit | Volume expansion (10⁻⁶/K) | Bulk modulus (GPa) |
| --- | --- | --- | --- |
| 300 | Parabola, as above | 15.8 | 20.7 |
| 300 | Cubic | 21.1 | 26.2 |
| 300 | Quartic | 18.2 | 31.2 |
| 600 | Parabola, as above | 33.6 | 15.4 |
| 600 | Cubic | 25.4 | 24.4 |
| 600 | Quartic | 18.6 | 30.6 |
So these quasi-harmonic values hang on the fit's order, which no bar covers. The higher orders also follow the noise more, so they
  don't replace the parabola's.

Further known sources of error: the form of the fit or interpolation.